# Raman spectra of a single crystal: K7Na7Tl7Ag7Hg8O18, polymorph F1

The nominal charges in K7Na7Tl7Ag7Hg8O18 are K +1, Na +1, Tl +1, Ag +1, Hg +1 and O -2.

The state of this polymorph that was run is F1-1.

The modes are from r²SCAN+rVV10, and the response to a field from r²SCAN, in our DFT code.

A single crystal shows a mode's Raman tensor entry by entry. With the laser polarised along i and the analyser along j, a line's area goes as the square of the entry ij, summed over a degenerate mode's partners, times (ν₀ − ν)⁴ (n + 1)/ν, as in a powder. The tensors are those calculated for the Raman spectrum, in the Cartesian axes of the relaxed cell, and are printed in its log.

The largest area is that of the mode at 28 cm⁻¹ (A) in the geometry xx, where the squared entry is 7.3995 Å⁴/amu. With that as 100, at 532 nm and 300 K, the areas are:

| cm⁻¹ | Symmetry | xx | yy | zz | yz | xz | xy |
| --- | --- | --- | --- | --- | --- | --- | --- |
| 21.9 | A | 48.7 | 54.8 | 0.5 | 1.3 | 1.0 | 31.0 |
| 23.6 | A | 40.6 | 4.2 | 5.3 | 5.0 | 27.7 | 14.3 |
| 27.5 | A | 100.0 | 6.3 | 0.4 | 0.7 | 1.1 | 1.9 |
| 29.6 | A | 12.8 | 5.1 | 22.6 | 7.0 | 0.6 | 9.1 |
| 31.0 | A | 3.3 | 0.8 | 25.4 | 6.4 | 0.0 | 3.1 |
| 32.4 | A | 0.1 | 2.3 | 57.8 | 31.8 | 6.5 | 3.0 |
| 34.3 | A | 10.6 | 0.3 | 0.2 | 1.7 | 10.3 | 2.0 |
| 36.4 | A | 1.7 | 6.6 | 0.6 | 0.1 | 1.0 | 1.5 |
| 36.7 | A | 0.7 | 6.4 | 0.8 | 1.9 | 1.6 | 2.6 |
| 38.7 | A | 20.1 | 14.5 | 3.3 | 3.2 | 2.5 | 4.9 |
| 39.9 | A | 3.8 | 1.2 | 7.4 | 0.1 | 2.1 | 2.4 |
| 41.0 | A | 3.0 | 10.8 | 4.6 | 0.0 | 0.4 | 0.4 |
| 42.8 | A | 3.4 | 6.1 | 39.9 | 5.5 | 1.4 | 0.3 |
| 44.3 | A | 0.1 | 2.6 | 4.3 | 1.5 | 0.4 | 3.1 |
| 44.6 | A | 45.3 | 10.8 | 1.7 | 0.0 | 0.0 | 4.8 |
| 46.4 | A | 5.7 | 21.7 | 0.1 | 0.2 | 0.0 | 0.7 |
| 48.2 | A | 3.7 | 4.7 | 2.1 | 0.3 | 0.7 | 0.0 |
| 49.6 | A | 0.9 | 5.5 | 2.0 | 0.0 | 2.2 | 0.0 |
| 50.7 | A | 17.8 | 7.0 | 0.5 | 1.5 | 0.0 | 0.0 |
| 51.5 | A | 6.2 | 1.5 | 1.7 | 2.2 | 5.0 | 1.2 |
| 53.4 | A | 5.7 | 4.8 | 2.0 | 0.0 | 0.8 | 0.4 |
| 54.6 | A | 1.0 | 7.6 | 2.5 | 0.1 | 0.3 | 0.1 |
| 55.0 | A | 7.3 | 2.5 | 5.6 | 2.5 | 0.4 | 0.4 |
| 56.4 | A | 7.3 | 0.0 | 0.0 | 1.8 | 0.1 | 0.0 |
| 57.9 | A | 33.0 | 0.1 | 3.9 | 1.8 | 0.2 | 0.6 |
| 58.1 | A | 23.1 | 1.6 | 8.3 | 3.0 | 0.4 | 0.4 |
| 60.5 | A | 0.4 | 16.3 | 0.6 | 0.6 | 0.1 | 0.0 |
| 62.2 | A | 0.0 | 2.0 | 2.6 | 0.0 | 1.4 | 0.0 |
| 62.7 | A | 0.6 | 1.7 | 6.0 | 0.9 | 0.6 | 2.1 |
| 63.7 | A | 0.8 | 0.2 | 4.7 | 1.5 | 1.2 | 0.5 |
| 64.1 | A | 1.5 | 2.2 | 2.3 | 1.4 | 0.3 | 0.2 |
| 65.0 | A | 2.7 | 2.2 | 0.4 | 0.1 | 1.8 | 0.0 |
| 66.5 | A | 1.5 | 4.6 | 0.0 | 0.2 | 0.9 | 4.0 |
| 66.8 | A | 0.8 | 1.0 | 5.7 | 0.2 | 1.2 | 1.9 |
| 68.6 | A | 0.0 | 18.1 | 0.0 | 1.6 | 0.1 | 0.9 |
| 69.7 | A | 1.2 | 2.0 | 0.0 | 0.0 | 0.0 | 0.0 |
| 71.1 | A | 3.5 | 0.0 | 0.0 | 0.4 | 0.1 | 0.8 |
| 71.4 | A | 0.8 | 18.3 | 7.6 | 2.2 | 0.7 | 0.1 |
| 73.7 | A | 3.0 | 5.9 | 3.6 | 0.0 | 0.3 | 1.1 |
| 73.9 | A | 0.0 | 0.5 | 1.7 | 0.0 | 1.2 | 1.0 |
| 75.5 | A | 0.1 | 0.5 | 10.8 | 0.7 | 0.4 | 0.2 |
| 76.3 | A | 14.4 | 0.2 | 0.1 | 0.9 | 0.0 | 0.0 |
| 77.4 | A | 13.2 | 14.3 | 1.0 | 0.5 | 0.5 | 1.3 |
| 79.9 | A | 0.8 | 5.6 | 0.8 | 0.0 | 1.3 | 0.1 |
| 80.3 | A | 1.6 | 0.1 | 1.9 | 1.7 | 0.1 | 0.0 |
| 83.3 | A | 0.2 | 0.2 | 0.2 | 1.1 | 2.2 | 0.1 |
| 85.2 | A | 7.7 | 14.7 | 0.6 | 0.8 | 0.8 | 3.9 |
| 86.2 | A | 16.8 | 1.5 | 0.1 | 0.1 | 1.1 | 1.0 |
| 87.9 | A | 5.2 | 15.8 | 11.6 | 3.4 | 0.2 | 0.2 |
| 89.5 | A | 0.2 | 0.8 | 6.0 | 0.0 | 1.7 | 1.3 |
| 92.5 | A | 2.2 | 2.4 | 1.0 | 0.0 | 0.1 | 2.6 |
| 93.2 | A | 16.3 | 9.3 | 10.1 | 0.3 | 0.8 | 0.2 |
| 96.2 | A | 1.3 | 0.6 | 1.5 | 1.4 | 0.1 | 0.3 |
| 96.9 | A | 5.3 | 2.0 | 5.5 | 0.1 | 0.2 | 1.0 |
| 98.9 | A | 5.4 | 0.0 | 1.1 | 0.4 | 0.2 | 0.0 |
| 101.1 | A | 0.5 | 0.1 | 0.3 | 0.9 | 2.2 | 0.0 |
| 102.3 | A | 0.1 | 2.2 | 0.1 | 0.0 | 0.1 | 0.1 |
| 103.7 | A | 1.2 | 2.1 | 8.1 | 0.1 | 0.0 | 0.0 |
| 104.1 | A | 0.1 | 2.2 | 1.3 | 0.2 | 1.7 | 0.4 |
| 107.4 | A | 1.4 | 3.9 | 3.4 | 0.0 | 0.7 | 0.0 |
| 109.7 | A | 0.4 | 0.1 | 0.0 | 1.0 | 0.5 | 0.0 |
| 110.4 | A | 2.4 | 0.1 | 0.0 | 1.0 | 0.1 | 0.3 |
| 114.1 | A | 1.0 | 0.2 | 0.0 | 0.3 | 0.2 | 0.1 |
| 115.3 | A | 0.9 | 5.0 | 0.2 | 0.0 | 0.4 | 0.3 |
| 117.7 | A | 9.5 | 5.6 | 3.0 | 0.0 | 0.4 | 0.0 |
| 118.9 | A | 0.6 | 0.0 | 1.7 | 0.0 | 1.9 | 0.2 |
| 122.2 | A | 0.2 | 0.6 | 1.0 | 0.1 | 0.6 | 0.0 |
| 122.8 | A | 0.5 | 1.0 | 1.5 | 0.5 | 0.1 | 0.0 |
| 124.7 | A | 1.2 | 1.6 | 0.0 | 0.0 | 0.0 | 1.3 |
| 128.7 | A | 4.5 | 1.1 | 13.9 | 1.3 | 0.3 | 0.0 |
| 130.8 | A | 0.4 | 17.2 | 7.6 | 0.1 | 0.4 | 0.7 |
| 133.7 | A | 5.2 | 4.7 | 2.5 | 0.8 | 0.0 | 0.0 |
| 135.5 | A | 1.2 | 0.0 | 1.9 | 1.0 | 0.0 | 0.1 |
| 137.2 | A | 5.3 | 0.0 | 3.4 | 0.0 | 0.1 | 0.4 |
| 137.3 | A | 0.6 | 0.2 | 0.0 | 0.1 | 0.4 | 0.3 |
| 138.7 | A | 0.7 | 0.0 | 0.0 | 0.8 | 0.0 | 0.1 |
| 140.3 | A | 1.7 | 3.7 | 0.2 | 0.4 | 2.2 | 0.0 |
| 140.8 | A | 0.4 | 2.2 | 3.1 | 0.2 | 0.2 | 0.0 |
| 143.2 | A | 1.3 | 0.2 | 0.6 | 0.1 | 0.6 | 0.0 |
| 146.6 | A | 0.5 | 0.2 | 1.5 | 2.1 | 0.1 | 0.1 |
| 149.3 | A | 0.9 | 0.1 | 0.3 | 0.0 | 0.0 | 0.2 |
| 151.2 | A | 3.8 | 0.1 | 0.6 | 0.1 | 0.0 | 0.0 |
| 153.4 | A | 1.8 | 5.5 | 7.8 | 0.3 | 0.2 | 0.1 |
| 153.7 | A | 0.8 | 0.0 | 2.8 | 0.0 | 0.0 | 0.1 |
| 155.2 | A | 0.8 | 0.7 | 0.5 | 0.0 | 0.6 | 0.7 |
| 158.4 | A | 3.8 | 0.9 | 1.0 | 2.5 | 0.0 | 0.3 |
| 159.9 | A | 0.5 | 0.1 | 0.0 | 0.4 | 0.5 | 0.0 |
| 165.0 | A | 0.1 | 0.5 | 1.7 | 0.3 | 0.0 | 0.0 |
| 165.7 | A | 5.1 | 2.3 | 0.6 | 0.3 | 0.4 | 0.2 |
| 168.2 | A | 2.2 | 1.5 | 2.3 | 0.4 | 0.0 | 0.0 |
| 169.3 | A | 0.5 | 0.2 | 0.3 | 0.2 | 0.4 | 0.0 |
| 173.3 | A | 0.5 | 0.5 | 1.4 | 0.3 | 0.1 | 0.0 |
| 176.4 | A | 0.0 | 0.3 | 0.0 | 0.1 | 0.3 | 0.0 |
| 180.6 | A | 0.0 | 2.3 | 0.4 | 0.4 | 0.1 | 0.5 |
| 184.3 | A | 0.7 | 0.3 | 0.4 | 0.1 | 0.3 | 0.3 |
| 187.4 | A | 0.5 | 0.0 | 1.4 | 0.0 | 0.8 | 0.1 |
| 188.6 | A | 0.6 | 0.0 | 0.0 | 0.0 | 0.5 | 0.1 |
| 189.4 | A | 2.1 | 1.4 | 3.0 | 1.8 | 0.2 | 0.1 |
| 194.0 | A | 0.0 | 0.0 | 0.0 | 0.0 | 0.9 | 0.1 |
| 197.2 | A | 2.3 | 4.0 | 2.1 | 1.9 | 0.3 | 0.0 |
| 202.2 | A | 0.6 | 0.5 | 0.1 | 0.2 | 0.8 | 0.5 |
| 205.3 | A | 0.0 | 0.5 | 0.1 | 0.0 | 0.0 | 0.1 |
| 212.8 | A | 0.0 | 1.2 | 2.7 | 0.1 | 0.2 | 0.1 |
| 215.7 | A | 1.4 | 0.7 | 0.2 | 0.7 | 0.1 | 0.0 |
| 216.6 | A | 1.4 | 1.8 | 0.0 | 0.6 | 0.0 | 0.0 |
| 218.7 | A | 0.0 | 0.9 | 1.4 | 0.2 | 0.2 | 0.1 |
| 222.5 | A | 1.1 | 1.0 | 1.4 | 0.6 | 0.2 | 0.1 |
| 224.0 | A | 1.2 | 0.0 | 0.6 | 0.5 | 0.0 | 0.1 |
| 229.6 | A | 1.4 | 1.0 | 2.4 | 1.8 | 0.0 | 0.1 |
| 230.8 | A | 0.1 | 0.0 | 0.0 | 0.5 | 0.0 | 0.0 |
| 233.1 | A | 4.2 | 0.4 | 0.2 | 0.1 | 0.0 | 0.0 |
| 238.1 | A | 1.9 | 2.2 | 2.7 | 0.3 | 0.0 | 0.1 |
| 245.5 | A | 6.8 | 0.0 | 4.4 | 0.8 | 0.3 | 0.0 |
| 249.9 | A | 0.1 | 0.4 | 0.2 | 0.2 | 0.2 | 0.3 |
| 252.4 | A | 3.3 | 0.1 | 1.0 | 0.1 | 0.3 | 0.5 |
| 258.6 | A | 0.0 | 0.0 | 4.4 | 1.4 | 0.2 | 0.2 |
| 261.0 | A | 4.7 | 1.1 | 0.3 | 0.1 | 0.1 | 0.0 |
| 266.5 | A | 0.4 | 0.0 | 1.7 | 0.1 | 0.2 | 0.0 |
| 275.9 | A | 1.7 | 1.0 | 0.2 | 0.3 | 0.0 | 0.1 |
| 278.5 | A | 0.5 | 1.7 | 4.7 | 0.2 | 0.2 | 0.0 |
| 284.9 | A | 3.1 | 0.2 | 6.7 | 0.9 | 0.1 | 0.1 |
| 289.0 | A | 0.2 | 1.1 | 0.1 | 0.3 | 0.0 | 0.1 |
| 294.3 | A | 0.0 | 3.5 | 0.0 | 0.0 | 0.2 | 0.6 |
| 294.9 | A | 0.6 | 0.1 | 0.3 | 0.0 | 0.2 | 0.0 |
| 298.7 | A | 2.4 | 2.2 | 1.6 | 0.2 | 1.8 | 0.1 |
| 304.1 | A | 3.7 | 1.6 | 0.0 | 0.5 | 0.1 | 0.1 |
| 306.3 | A | 3.0 | 0.4 | 1.3 | 0.7 | 0.0 | 0.0 |
| 309.2 | A | 2.8 | 1.5 | 0.1 | 0.3 | 0.8 | 0.0 |
| 313.1 | A | 1.3 | 0.1 | 6.1 | 0.7 | 0.0 | 0.0 |
| 316.6 | A | 0.0 | 2.8 | 0.0 | 0.0 | 0.4 | 0.2 |
| 318.2 | A | 2.4 | 0.1 | 1.9 | 0.0 | 0.1 | 0.5 |
| 321.5 | A | 0.1 | 1.4 | 0.0 | 0.1 | 0.5 | 0.8 |
| 330.5 | A | 0.4 | 1.5 | 0.9 | 0.4 | 0.8 | 0.0 |
| 334.9 | A | 7.5 | 2.1 | 0.0 | 0.3 | 0.4 | 0.2 |
| 338.9 | A | 1.6 | 0.3 | 1.6 | 0.1 | 0.0 | 1.0 |
| 343.8 | A | 2.8 | 0.0 | 0.0 | 0.4 | 0.5 | 0.3 |
| 353.2 | A | 2.7 | 5.2 | 0.2 | 0.1 | 1.3 | 0.8 |
| 360.1 | A | 0.0 | 0.0 | 0.9 | 0.0 | 0.2 | 0.1 |
| 366.6 | A | 0.0 | 0.7 | 0.8 | 0.5 | 0.2 | 1.6 |
| 374.0 | A | 1.3 | 1.8 | 0.0 | 0.0 | 0.0 | 0.6 |
| 376.8 | A | 0.5 | 4.7 | 4.3 | 0.4 | 0.2 | 2.1 |
| 386.5 | A | 2.7 | 1.1 | 9.2 | 0.0 | 0.2 | 1.7 |
| 398.1 | A | 15.8 | 3.0 | 8.0 | 0.5 | 0.7 | 0.6 |
| 408.8 | A | 0.9 | 2.2 | 13.0 | 0.5 | 0.3 | 1.3 |
| 419.8 | A | 1.6 | 1.0 | 0.7 | 0.1 | 0.2 | 1.0 |
| 423.3 | A | 12.0 | 13.4 | 9.7 | 0.0 | 0.3 | 0.3 |
| 435.6 | A | 1.4 | 9.0 | 0.4 | 0.3 | 0.3 | 0.1 |
| 446.1 | A | 7.6 | 1.9 | 3.5 | 1.3 | 1.2 | 0.0 |
| 453.2 | A | 1.2 | 5.9 | 0.0 | 0.2 | 0.0 | 0.2 |
| 466.1 | A | 2.9 | 22.0 | 31.7 | 4.4 | 0.2 | 0.3 |
| 471.5 | A | 1.2 | 3.1 | 1.6 | 2.7 | 0.0 | 0.1 |
| 479.9 | A | 0.2 | 6.1 | 0.2 | 0.9 | 0.2 | 0.6 |
| 502.3 | A | 13.0 | 10.1 | 7.9 | 0.9 | 0.0 | 0.3 |
| 511.4 | A | 2.7 | 1.0 | 5.7 | 0.5 | 0.1 | 0.0 |
| 553.1 | A | 14.0 | 13.3 | 5.0 | 0.1 | 0.0 | 0.8 |
| 556.8 | A | 0.3 | 0.0 | 0.0 | 0.4 | 0.1 | 0.0 |
| 590.3 | A | 3.7 | 4.1 | 0.9 | 0.1 | 0.0 | 0.7 |
| 604.4 | A | 4.7 | 2.1 | 1.3 | 0.0 | 0.0 | 0.0 |
| 625.3 | A | 0.0 | 0.4 | 0.0 | 0.0 | 0.0 | 0.0 |

The polar modes' values are for transverse waves, and a geometry that makes a longitudinal or an oblique wave would shift them.

The Raman tensors are static ones, which hold for a laser well below the crystal's electronic transitions. On its k-mesh, r²SCAN+rVV10 gives a gap of 0.88 eV and a smallest direct gap of 0.94 eV. The r²SCAN run for the field gives a gap of 0.93 eV on its own mesh. The laser's 2.33 eV is above every gap calculated here, so the crystal is likely to absorb the light and scatter it resonantly.

These gaps are only a guide to where absorption starts, since semilocal functionals tend to make gaps too small, a k-mesh can miss the band edges, and excitons are left out. The modes' frequencies and symmetries don't depend on the laser, but the strengths are those of scattering far from resonance, and a spectrum measured with this laser may have different ones.

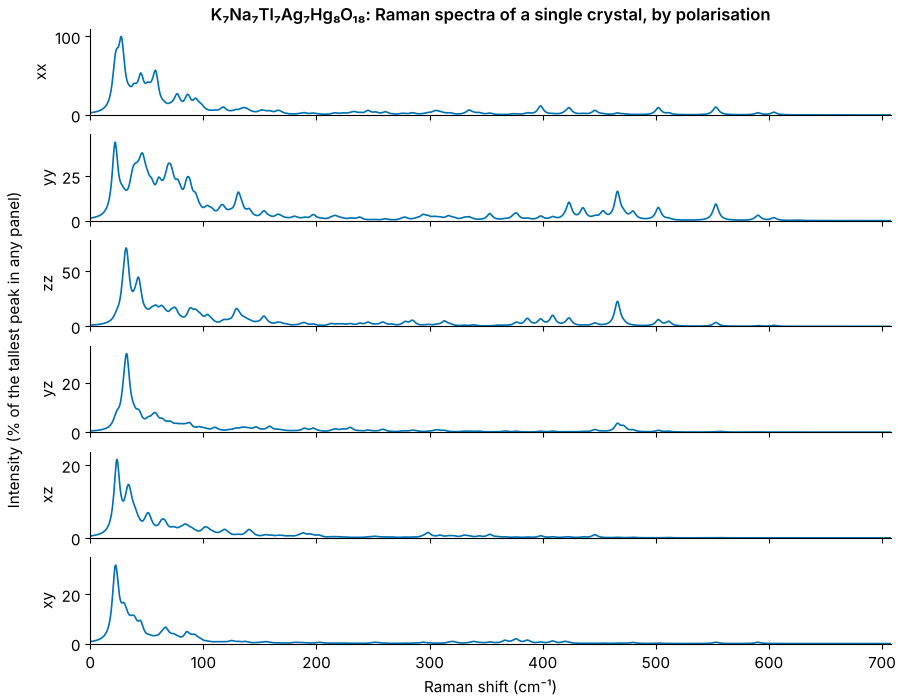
The Raman spectra of a single crystal of polymorph F1 of K7Na7Tl7Ag7Hg8O18 at 532 nm and 300 K, with resonance left out. Each panel's two letters are the Cartesian axes along which the incoming and the scattered light are polarised, and each has its own scale. Lines are drawn 6 cm⁻¹ wide.
